# Compression and biaxial strain: CsRbAgBrF2, polymorph F1

The nominal charges in CsRbAgBrF2 are Cs +1, Rb +1, Ag +1, Br -1 and F -1.

## Compression and biaxial strain of CsRbAgBrF2, polymorph F1

The elastic constants hold for small strains. These calculations go further, to see how the crystal stiffens under pressure, which of its bonds give way, and what it would cost to hold it to a substrate. They also follow its gap.

The values are for this polymorph's structure S1.

### The set-up

The settings and the unstrained structure are those of the elastic constants: VASP with plane waves up to 600 eV and r²SCAN+rVV10, in a cell of 12 atoms with a 4×3×2 k-mesh. There is no spin polarisation or spin–orbit coupling. Normal stresses first have the finite basis's offset taken off, which the strained cells put at 0.219 GPa, with tension positive, times the unstrained volume over the cell's own. The unstrained cell keeps a stress of -0.025 -0.011 0.005 0.000 0.000 0.000 GPa, with tension positive and in the order xx, yy, zz, yz, xz, xy. All pressures, stresses and energies here are counted from the unstrained cell's. A gap is the least over the k-mesh and the two k-points at which an earlier k-mesh had its band edges, so an edge that moved elsewhere, or to another k-point that was equivalent before the strain, would be missed. The k-points are in the calculated cell's reciprocal vectors. A relaxation starts from a guess in the open learned potential PET-OMat, as far as that stays near the start, and DFT takes it to forces under 10 meV/Å, or 20 after eight points. One that doesn't get there may end by repeating its best geometry. For each point the listings have VASP's last cycle, its energy in eV and its stress, and then the largest force. The stress is in kbar, in the order xx, yy, zz, xy, yz, zx, and is positive in compression, so a tenth of the mean of the first three is a pressure in GPa. The unstrained cell's last point was:

```
DAV:   7    -0.184017228744E+03    0.17695E-07   -0.98010E-07  1224   0.971E-03 
   1 F= -.18401723E+03 E0= -.18401723E+03  d E =-.708433E-98
  in kB       -1.9352864     -2.0781187     -2.2370681      0.0000000      0.0000000      0.0000000
```

The levels, in eV, are:

```
on the mesh  k = 0.0000 0.0000 0.0000  highest filled 1.2867  lowest empty 4.2168
at an edge   k = 0.0000 0.0000 0.0000  highest filled 1.2867  lowest empty 4.2168
```

The gap is 4.2168 − 1.2867 = 2.9301 eV.

### Under pressure

At each pressure the cell and the atoms relax to the least enthalpy, E + PV. The cell keeps its atoms and whatever symmetry it has, so a transition that needs a larger or less symmetric one would not show. Space groups are those found within 0.01 Å.

At a target of -0.75 GPa the points were:

```
point 1
DAV:  16    -0.183997663825E+03    0.77240E-07   -0.41744E-06  2064   0.142E-02
   1 F= -.18399766E+03 E0= -.18399766E+03  d E =-.184239E-63
  in kB      -8.75411    -8.85374    -9.06501     0.00000     0.00000     0.00000
  largest force 7.7 meV/Å
point 2
DAV:  11    -0.183993865440E+03    0.84668E-07   -0.29335E-06  1904   0.105E-02
   1 F= -.18399387E+03 E0= -.18399387E+03  d E =-.137637E-60
  in kB      -9.25456    -9.39520    -9.56403     0.00000     0.00000     0.00000
  largest force 3.4 meV/Å
```

The last point's cell, positions and forces are:

```
  volume of cell :      308.94
      direct lattice vectors                 reciprocal lattice vectors
     4.354582844  0.000000000  0.000000000     0.229643122  0.000000000  0.000000000
     0.000000000  6.672014908  0.000000000     0.000000000  0.149879761  0.000000000
     0.000000000  0.000000000 10.633417988     0.000000000  0.000000000  0.094043138

 POSITION                                       TOTAL-FORCE (eV/Angst)
 -----------------------------------------------------------------------------------
      0.00000      5.05397      3.75585         0.000000      0.000071     -0.001139
      0.00000      1.61804      3.75585        -0.000000     -0.000071     -0.001139
      2.17729      1.71797      6.87757         0.000000      0.000071      0.001139
      2.17729      4.95405      6.87757        -0.000000     -0.000071      0.001139
      0.00000      3.33601     10.02350        -0.000000     -0.000000     -0.000521
      2.17729      0.00000      0.60992         0.000000      0.000000      0.000521
      0.00000      3.33601      5.90597        -0.000000     -0.000000      0.001121
      2.17729      0.00000      4.72744         0.000000     -0.000000     -0.001121
      0.00000      0.00000      2.05077         0.000000      0.000000      0.003433
      2.17729      3.33601      8.58265        -0.000000     -0.000000     -0.003433
      0.00000      0.00000      8.26368         0.000000      0.000000      0.001141
      2.17729      3.33601      2.36973        -0.000000      0.000000     -0.001141
 -----------------------------------------------------------------------------------
    total drift:                                0.000000      0.000000      0.000000
```

The levels, in eV, are:

```
on the mesh  k = 0.0000 0.0000 0.0000  highest filled 1.0682  lowest empty 3.9478
at an edge   k = 0.0000 0.0000 0.0000  highest filled 1.0682  lowest empty 3.9478
```

The gap is 3.9478 − 1.0682 = 2.8796 eV.

At a target of 0.75 GPa the points were:

```
point 1
DAV:  19    -0.184001338694E+03   -0.12554E-06   -0.23796E-06  1752   0.116E-02
   1 F= -.18400134E+03 E0= -.18400134E+03  d E =-.588067E-30
  in kB       4.97484     4.64971     4.39059     0.00000     0.00000     0.00000
  largest force 4.5 meV/Å
point 2
DAV:  15    -0.183997942402E+03   -0.27052E-06   -0.98662E-07  1248   0.940E-03
   1 F= -.18399794E+03 E0= -.18399794E+03  d E =-.385936E-33
  in kB       5.61009     5.33691     5.06409     0.00000     0.00000     0.00000
  largest force 2.3 meV/Å
```

The last point's cell, positions and forces are:

```
  volume of cell :      290.42
      direct lattice vectors                 reciprocal lattice vectors
     4.345066943  0.000000000  0.000000000     0.230146051  0.000000000  0.000000000
     0.000000000  6.492814267  0.000000000     0.000000000  0.154016419  0.000000000
     0.000000000  0.000000000 10.294433537     0.000000000  0.000000000  0.097139876

 POSITION                                       TOTAL-FORCE (eV/Angst)
 -----------------------------------------------------------------------------------
      0.00000      4.91893      3.63359        -0.000000      0.000043      0.000317
      0.00000      1.57388      3.63359         0.000000     -0.000043      0.000317
      2.17253      1.67252      6.66084         0.000000      0.000043     -0.000317
      2.17253      4.82029      6.66084         0.000000     -0.000043     -0.000317
      0.00000      3.24641      9.79558        -0.000000     -0.000000     -0.000705
      2.17253      0.00000      0.49886         0.000000      0.000000      0.000705
      0.00000      3.24641      5.76068        -0.000000      0.000000     -0.001465
      2.17253      0.00000      4.53376         0.000000     -0.000000      0.001465
      0.00000      0.00000      1.90329        -0.000000      0.000000     -0.002265
      2.17253      3.24641      8.39114         0.000000     -0.000000      0.002265
      0.00000      0.00000      7.95222         0.000000      0.000000     -0.001056
      2.17253      3.24641      2.34221         0.000000     -0.000000      0.001056
 -----------------------------------------------------------------------------------
    total drift:                                0.000000      0.000000      0.000000
```

The levels, in eV, are:

```
on the mesh  k = 0.0000 0.0000 0.0000  highest filled 1.4809  lowest empty 4.4644
at an edge   k = 0.0000 0.0000 0.0000  highest filled 1.4811  lowest empty 4.4645
```

The gap is 4.4644 − 1.4811 = 2.9833 eV.

At a target of 1.50 GPa the points were:

```
point 1
DAV:  17    -0.183957784251E+03   -0.67030E-07   -0.22720E-06  1480   0.972E-03
   1 F= -.18395778E+03 E0= -.18395778E+03  d E =-.239109E-60
  in kB      12.08656    11.64756    11.08699     0.00000     0.00000     0.00000
  largest force 11.7 meV/Å
point 2
DAV:  13    -0.183946175332E+03    0.58763E-06   -0.56649E-07  1328   0.919E-03
   1 F= -.18394618E+03 E0= -.18394618E+03  d E =-.315735E-69
  in kB      13.02482    12.80923    12.37123     0.00000     0.00000     0.00000
  largest force 5.1 meV/Å
```

The last point's cell, positions and forces are:

```
  volume of cell :      282.93
      direct lattice vectors                 reciprocal lattice vectors
     4.355398814  0.000000000  0.000000000     0.229600099  0.000000000  0.000000000
     0.000000000  6.416228994  0.000000000     0.000000000  0.155854786  0.000000000
     0.000000000  0.000000000 10.124447397     0.000000000  0.000000000  0.098770823

 POSITION                                       TOTAL-FORCE (eV/Angst)
 -----------------------------------------------------------------------------------
      0.00000      4.86350      3.57418         0.000000      0.000143      0.000501
      0.00000      1.55273      3.57418         0.000000     -0.000143      0.000501
      2.17770      1.65538      6.55026        -0.000000      0.000143     -0.000501
      2.17770      4.76085      6.55026        -0.000000     -0.000143     -0.000501
      0.00000      3.20811      9.67070        -0.000000      0.000000      0.001186
      2.17770      0.00000      0.45375         0.000000      0.000000     -0.001186
      0.00000      3.20811      5.68894        -0.000000      0.000000     -0.002327
      2.17770      0.00000      4.43551         0.000000      0.000000      0.002327
      0.00000      0.00000      1.83111        -0.000000     -0.000000      0.005134
      2.17770      3.20811      8.29333         0.000000     -0.000000     -0.005134
      0.00000      0.00000      7.79276        -0.000000     -0.000000     -0.002375
      2.17770      3.20811      2.33169        -0.000000      0.000000      0.002375
 -----------------------------------------------------------------------------------
    total drift:                                0.000000      0.000000      0.000000
```

The levels, in eV, are:

```
on the mesh  k = 0.0000 0.0000 0.0000  highest filled 1.6524  lowest empty 4.6972
at an edge   k = 0.0000 0.0000 0.0000  highest filled 1.6526  lowest empty 4.6973
```

The gap is 4.6972 − 1.6526 = 3.0446 eV.

At a target of 3.00 GPa the points were:

```
point 1
DAV:  19    -0.183801891514E+03    0.11620E-06   -0.99015E-07  1544   0.751E-03
   1 F= -.18380189E+03 E0= -.18380189E+03  d E =-.212916E-22
  in kB      25.58447    25.65599    24.89720     0.00000     0.00000     0.00000
  largest force 29.1 meV/Å
point 2
DAV:  16    -0.183769899227E+03    0.33822E-06   -0.33014E-07  1128   0.541E-03
   1 F= -.18376990E+03 E0= -.18376990E+03  d E =-.344265E-27
  in kB      28.07449    27.93954    27.25798     0.00000     0.00000     0.00000
  largest force 3.6 meV/Å
point 3
DAV:  10    -0.183765862298E+03    0.22397E-07   -0.43280E-07  1232   0.118E-02
   1 F= -.18376586E+03 E0= -.18376586E+03  d E =-.675090E-29
  in kB      27.98456    27.91286    27.50702     0.00000     0.00000     0.00000
  largest force 5.4 meV/Å
```

The last point's cell, positions and forces are:

```
  volume of cell :      269.88
      direct lattice vectors                 reciprocal lattice vectors
     4.397144500  0.000000000  0.000000000     0.227420318  0.000000000  0.000000000
     0.000000000  6.294505056  0.000000000     0.000000000  0.158868726  0.000000000
     0.000000000  0.000000000  9.750774234     0.000000000  0.000000000  0.102555959

 POSITION                                       TOTAL-FORCE (eV/Angst)
 -----------------------------------------------------------------------------------
      0.00000      4.78004      3.44598         0.000000     -0.000423     -0.000169
      0.00000      1.51447      3.44598        -0.000000      0.000423     -0.000169
      2.19857      1.63279      6.30479         0.000000     -0.000423      0.000169
      2.19857      4.66172      6.30479        -0.000000      0.000423      0.000169
      0.00000      3.14725      9.38326        -0.000000     -0.000000     -0.001626
      2.19857      0.00000      0.36751         0.000000      0.000000      0.001626
      0.00000      3.14725      5.52927        -0.000000      0.000000      0.001332
      2.19857      0.00000      4.22151         0.000000     -0.000000     -0.001332
      0.00000      0.00000      1.67868         0.000000     -0.000000      0.005374
      2.19857      3.14725      8.07209        -0.000000      0.000000     -0.005374
      0.00000      0.00000      7.43514        -0.000000     -0.000000      0.001066
      2.19857      3.14725      2.31564        -0.000000      0.000000     -0.001066
 -----------------------------------------------------------------------------------
    total drift:                                0.000000      0.000000      0.000000
```

The levels, in eV, are:

```
on the mesh  k = 0.0000 0.0000 0.0000  highest filled 1.9484  lowest empty 5.1383
at an edge   k = 0.0000 0.0000 0.0000  highest filled 1.9482  lowest empty 5.1382
```

The gap is 5.1382 − 1.9484 = 3.1898 eV.

At a target of 4.00 GPa the points were:

```
point 1
DAV:  18    -0.183669157469E+03    0.39883E-07   -0.23433E-06  1488   0.131E-02
   1 F= -.18366916E+03 E0= -.18366916E+03  d E =-.260468E-74
  in kB      34.96025    35.18007    34.01074     0.00000     0.00000     0.00000
  largest force 47.3 meV/Å
point 2
DAV:  12    -0.183621430470E+03   -0.12961E-06   -0.38944E-06  2152   0.162E-02
   1 F= -.18362143E+03 E0= -.18362143E+03  d E =-.321502E-71
  in kB      38.18582    38.05841    36.87723     0.00000     0.00000     0.00000
  largest force 7.9 meV/Å
point 3
DAV:  15    -0.183606367799E+03    0.34107E-06   -0.55163E-07  1136   0.871E-03
   1 F= -.18360637E+03 E0= -.18360637E+03  d E =-.240732E-69
  in kB      38.37028    38.27976    37.59623     0.00000     0.00000     0.00000
  largest force 4.5 meV/Å
point 4
DAV:   7    -0.183611179657E+03   -0.61713E-07   -0.74773E-07  1352   0.875E-03
   1 F= -.18361118E+03 E0= -.18361118E+03  d E =-.126076E-68
  in kB      37.96452    37.91584    37.51278     0.00000     0.00000     0.00000
  largest force 1.8 meV/Å
```

The last point's cell, positions and forces are:

```
  volume of cell :      262.80
      direct lattice vectors                 reciprocal lattice vectors
     4.421842550  0.000000000  0.000000000     0.226150069  0.000000000  0.000000000
     0.000000000  6.235500208  0.000000000     0.000000000  0.160372058  0.000000000
     0.000000000  0.000000000  9.531190452     0.000000000  0.000000000  0.104918688

 POSITION                                       TOTAL-FORCE (eV/Angst)
 -----------------------------------------------------------------------------------
      0.00000      4.74140      3.37318         0.000000      0.000121      0.000114
      0.00000      1.49410      3.37318        -0.000000     -0.000121      0.000114
      2.21092      1.62365      6.15801         0.000000      0.000121     -0.000114
      2.21092      4.61185      6.15801        -0.000000     -0.000121     -0.000114
      0.00000      3.11775      9.20931         0.000000      0.000000      0.000577
      2.21092      0.00000      0.32188        -0.000000      0.000000     -0.000577
      0.00000      3.11775      5.43509        -0.000000     -0.000000     -0.000858
      2.21092      0.00000      4.09610         0.000000     -0.000000      0.000858
      0.00000      0.00000      1.59487        -0.000000      0.000000      0.000586
      2.21092      3.11775      7.93632         0.000000     -0.000000     -0.000586
      0.00000      0.00000      7.22399        -0.000000      0.000000      0.001778
      2.21092      3.11775      2.30720        -0.000000     -0.000000     -0.001778
 -----------------------------------------------------------------------------------
    total drift:                                0.000000      0.000000      0.000000
```

The levels, in eV, are:

```
on the mesh  k = 0.0000 0.0000 0.0000  highest filled 2.1142  lowest empty 5.3982
at an edge   k = 0.0000 0.0000 0.0000  highest filled 2.1142  lowest empty 5.3981
```

The gap is 5.3981 − 2.1142 = 3.2839 eV.

Together, the points are:

| pressure (GPa) | volume (Å³/atom) | energy (meV/atom) | a, b, c (Å) | space group | gap (eV) | Ag–Br (Å) | Ag–F (Å) | Cs–Br (Å) | Cs–F (Å) | Rb–F (Å) |
| --- | --- | --- | --- | --- | --- | --- | --- | --- | --- | --- |
| -0.739 | 25.745 | 1.95 | 4.3546, 6.6720, 10.6334 | Pmmn | 2.880 | 2.6109 | 2.3506 | 3.7311 | 3.1005 | 2.8383 |
| 0.000 | 24.914 | 0.00 | 4.3463, 6.5777, 10.4573 | Pmmn | 2.930 | 2.5980 | 2.3443 | 3.6889 | 3.0627 | 2.8118 |
| 0.748 | 24.202 | 1.61 | 4.3451, 6.4928, 10.2944 | Pmmn | 2.983 | 2.5870 | 2.3390 | 3.6549 | 3.0307 | 2.7884 |
| 1.494 | 23.578 | 5.92 | 4.3554, 6.4162, 10.1244 | Pmmn | 3.045 | 2.5767 | 2.3344 | 3.6265 | 3.0044 | 2.7684 |
| 3.012 | 22.490 | 20.95 | 4.3971, 6.2945, 9.7508 | Pmmn | 3.190 | 2.5599 | 2.3274 | 3.5851 | 2.9627 | 2.7357 |
| 4.018 | 21.900 | 33.84 | 4.4218, 6.2355, 9.5312 | Pmmn | 3.284 | 2.5512 | 2.3227 | 3.5657 | 2.9429 | 2.7179 |

By 4.02 GPa the crystal's lengths have changed by -4.21% on average, and its mean bond lengths by -1.80% for Ag–Br, -0.92% for Ag–F, -3.34% for Cs–Br, -3.91% for Cs–F and -3.34% for Rb–F. The columns of bonds follow the same pairs of atoms at every pressure, those that at rest are within 1.2 times an atom's nearest distance and under 1 Å longer than the sum of the covalent radii, or else under 1.1 times that sum, counting only a cation's distances to anions.

The Birch–Murnaghan equation of third order is P = (3K/2)(x⁷ − x⁵)[1 + (3/4)(K′ − 4)(x² − 1)], with x = (V₀/V)^(1/3). With V₀ held at 24.914 Å³/atom, a fit to 6 points gives K = 24.2 ± 0.2 GPa and K′ = 3.92 ± 0.12, where the error bars are the standard errors of the fit. It returns the pressures -0.744 0.000 0.742 1.485 3.024 4.013 GPa, and misses none by more than 0.012. The same equation fitted to the energies, with V₀ free, gives V₀ = 24.918 Å³/atom, K = 24.0 GPa and K′ = 3.98. A single crystal under pressure has the same stress everywhere, so K should equal Reuss's bound from the elastic tensor, which is 24.3 GPa.

The parabola through the three points nearest to zero pressure gives the gap a slope of +69.7 ± 2.3 meV/GPa. Against the logarithm of the volume the slope, which is the gap's deformation potential, is -1.70 ± 0.02 eV. The error bar is the largest change as further points join the fit. The gap's error bars under pressure are too small, as a fourth point hardly moves a fitted parabola's slope at rest. Spanning that of a cubic through four points as well gives ±2.3 meV/GPa on the slope (3.3% of it) and ±0.048 eV on the deformation potential (2.8% of it).

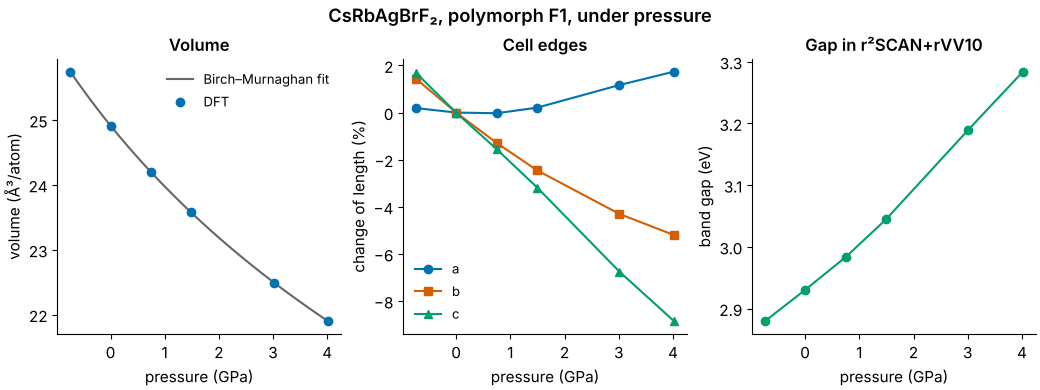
The volume of polymorph F1 against pressure (left), and the change in its cell's edges (middle) and its gap in DFT (right). That is the conventional Pmmn cell of these runs, whose a, b and c at rest are 4.35, 6.58 and 10.46 Å. At 4.02 GPa the volume is 12.1% smaller than at rest.

### As a strained film

The (0 0 1) planes are the lattice's most widely spaced, with the normal (0.00, 0.00, 1.00), and are the one orientation tried for a film. That plane is stretched or squeezed equally in all directions, as a substrate would hold it, with a positive misfit for a stretch, while the atoms, the thickness and the tilt of the cell's third axis relax. The cell is bulk crystal, with no surface or interface.

At a misfit of -3.0% the points were:

```
point 1
DAV:  28    -0.183959136079E+03    0.52653E-06   -0.73234E-07  1368   0.739E-03
   1 F= -.18395914E+03 E0= -.18395914E+03  d E =-.142085E-20
  in kB       4.89192     9.67417    -3.38328     0.00000     0.00000     0.00000
  largest force 25.8 meV/Å
point 2
DAV:  10    -0.183960014019E+03    0.18046E-06   -0.27235E-06  1952   0.166E-02
   1 F= -.18396001E+03 E0= -.18396001E+03  d E =-.642222E-21
  in kB       5.89793    10.14632    -2.14739     0.00000     0.00000     0.00000
  largest force 3.9 meV/Å
```

The last point's cell, positions and forces are:

```
  volume of cell :      292.36
      direct lattice vectors                 reciprocal lattice vectors
     4.215933300  0.000000000  0.000000000     0.237195403  0.000000000  0.000000000
     0.000000000  6.380391300  0.000000000     0.000000000  0.156730199  0.000000000
     0.000000000  0.000000000 10.868714851     0.000000000  0.000000000  0.092007198

 POSITION                                       TOTAL-FORCE (eV/Angst)
 -----------------------------------------------------------------------------------
      0.00000      4.82185      3.83441         0.000000      0.000475      0.000929
      0.00000      1.55854      3.83441         0.000000     -0.000475      0.000929
      2.10797      1.63166      7.03430        -0.000000      0.000475     -0.000929
      2.10797      4.74873      7.03430        -0.000000     -0.000475     -0.000929
      0.00000      3.19020     10.29879         0.000000      0.000000     -0.003906
      2.10797      0.00000      0.56992         0.000000     -0.000000      0.003906
      0.00000      3.19020      6.01986         0.000000     -0.000000     -0.000329
      2.10797      0.00000      4.84885         0.000000     -0.000000      0.000329
      0.00000      0.00000      2.09383         0.000000      0.000000      0.002919
      2.10797      3.19020      8.77489        -0.000000     -0.000000     -0.002919
      0.00000      0.00000      8.46919         0.000000     -0.000000     -0.002189
      2.10797      3.19020      2.39953        -0.000000      0.000000      0.002189
 -----------------------------------------------------------------------------------
    total drift:                                0.000000      0.000000      0.000000
```

The levels, in eV, are:

```
on the mesh  k = 0.0000 0.0000 0.0000  highest filled 1.5503  lowest empty 4.3748
at an edge   k = 0.0000 0.0000 0.0000  highest filled 1.5503  lowest empty 4.3748
```

The gap is 4.3748 − 1.5503 = 2.8245 eV.

At a misfit of -1.5% the points were:

```
point 1
DAV:  19    -0.184002111613E+03    0.56334E-07   -0.20980E-07  1152   0.477E-03
   1 F= -.18400211E+03 E0= -.18400211E+03  d E =-.329284E-15
  in kB       0.91173     3.43554    -3.26038     0.00000     0.00000     0.00000
  largest force 22.1 meV/Å
point 2
DAV:  11    -0.184002738620E+03    0.50346E-06   -0.14712E-06  1480   0.161E-02
   1 F= -.18400274E+03 E0= -.18400274E+03  d E =-.135639E-21
  in kB       1.87824     3.70744    -2.15894     0.00000     0.00000     0.00000
  largest force 6.2 meV/Å
```

The last point's cell, positions and forces are:

```
  volume of cell :      295.69
      direct lattice vectors                 reciprocal lattice vectors
     4.281128200  0.000000000  0.000000000     0.233583288  0.000000000  0.000000000
     0.000000000  6.479057200  0.000000000     0.000000000  0.154343444  0.000000000
     0.000000000  0.000000000 10.660054294     0.000000000  0.000000000  0.093808153

 POSITION                                       TOTAL-FORCE (eV/Angst)
 -----------------------------------------------------------------------------------
      0.00000      4.90215      3.76119         0.000000      0.000161      0.000584
      0.00000      1.57691      3.76119        -0.000000     -0.000161      0.000584
      2.14056      1.66262      6.89886         0.000000      0.000161     -0.000584
      2.14056      4.81643      6.89886        -0.000000     -0.000161     -0.000584
      0.00000      3.23953     10.10209         0.000000     -0.000000     -0.002433
      2.14056      0.00000      0.55796        -0.000000     -0.000000      0.002433
      0.00000      3.23953      5.92367         0.000000     -0.000000     -0.000610
      2.14056      0.00000      4.73639         0.000000      0.000000      0.000610
      0.00000      0.00000      2.03180         0.000000      0.000000     -0.006225
      2.14056      3.23953      8.62825        -0.000000     -0.000000      0.006225
      0.00000      0.00000      8.28527        -0.000000     -0.000000     -0.002623
      2.14056      3.23953      2.37479         0.000000      0.000000      0.002623
 -----------------------------------------------------------------------------------
    total drift:                                0.000000      0.000000      0.000000
```

The levels, in eV, are:

```
on the mesh  k = 0.0000 0.0000 0.0000  highest filled 1.4188  lowest empty 4.2975
at an edge   k = 0.0000 0.0000 0.0000  highest filled 1.4188  lowest empty 4.2975
```

The gap is 4.2975 − 1.4188 = 2.8787 eV.

At a misfit of +1.5% the points were:

```
point 1
DAV:  12    -0.184005499755E+03    0.28263E-06   -0.20213E-06  1960   0.109E-02
   1 F= -.18400550E+03 E0= -.18400550E+03  d E =-.991406E-15
  in kB      -5.92716    -7.49781    -2.39482     0.00000     0.00000     0.00000
  largest force 13.6 meV/Å
point 2
DAV:   8    -0.184005579562E+03    0.47767E-06   -0.49349E-07  1176   0.112E-02
   1 F= -.18400558E+03 E0= -.18400558E+03  d E =-.725110E-14
  in kB      -5.63748    -7.43176    -2.20475     0.00000     0.00000     0.00000
  largest force 4.9 meV/Å
```

The last point's cell, positions and forces are:

```
  volume of cell :      302.01
      direct lattice vectors                 reciprocal lattice vectors
     4.411517800  0.000000000  0.000000000     0.226679353  0.000000000  0.000000000
     0.000000000  6.676388800  0.000000000     0.000000000  0.149781571  0.000000000
     0.000000000  0.000000000 10.253905846     0.000000000  0.000000000  0.097523813

 POSITION                                       TOTAL-FORCE (eV/Angst)
 -----------------------------------------------------------------------------------
      0.00000      5.06366      3.62112         0.000000      0.000116      0.000026
      0.00000      1.61273      3.62112        -0.000000     -0.000116      0.000026
      2.20576      1.72546      6.63279         0.000000      0.000116     -0.000026
      2.20576      4.95093      6.63279        -0.000000     -0.000116     -0.000026
      0.00000      3.33819      9.71356        -0.000000     -0.000000     -0.000372
      2.20576      0.00000      0.54035         0.000000     -0.000000      0.000372
      0.00000      3.33819      5.73430        -0.000000     -0.000000      0.000039
      2.20576      0.00000      4.51961         0.000000     -0.000000     -0.000039
      0.00000      0.00000      1.91440        -0.000000     -0.000000      0.004860
      2.20576      3.33819      8.33950         0.000000     -0.000000     -0.004860
      0.00000      0.00000      7.92127         0.000000     -0.000000     -0.000331
      2.20576      3.33819      2.33264        -0.000000     -0.000000      0.000331
 -----------------------------------------------------------------------------------
    total drift:                                0.000000     -0.000000      0.000000
```

The levels, in eV, are:

```
on the mesh  k = 0.0000 0.0000 0.0000  highest filled 1.1551  lowest empty 4.1359
at an edge   k = 0.0000 0.0000 0.0000  highest filled 1.1553  lowest empty 4.1359
```

The gap is 4.1359 − 1.1553 = 2.9806 eV.

At a misfit of +3.0% the points were:

```
point 1
DAV:  12    -0.183969149310E+03   -0.71690E-07   -0.90218E-07  1472   0.131E-02
   1 F= -.18396915E+03 E0= -.18396915E+03  d E =-.152278E-19
  in kB      -9.81958   -12.46170    -2.42881     0.00000     0.00000     0.00000
  largest force 18.0 meV/Å
point 2
DAV:   7    -0.183969275156E+03   -0.26939E-06   -0.36582E-06  2216   0.178E-02
   1 F= -.18396928E+03 E0= -.18396928E+03  d E =-.171668E-17
  in kB      -9.46004   -12.29474    -2.15542     0.00000     0.00000     0.00000
  largest force 2.2 meV/Å
```

The last point's cell, positions and forces are:

```
  volume of cell :      305.12
      direct lattice vectors                 reciprocal lattice vectors
     4.476712700  0.000000000  0.000000000     0.223378194  0.000000000  0.000000000
     0.000000000  6.775054700  0.000000000     0.000000000  0.147600284  0.000000000
     0.000000000  0.000000000 10.060009385     0.000000000  0.000000000  0.099403486

 POSITION                                       TOTAL-FORCE (eV/Angst)
 -----------------------------------------------------------------------------------
      0.00000      5.14641      3.55593        -0.000000      0.000123     -0.000342
      0.00000      1.62864      3.55593        -0.000000     -0.000123     -0.000342
      2.23836      1.75889      6.50408         0.000000      0.000123      0.000342
      2.23836      5.01617      6.50408         0.000000     -0.000123      0.000342
      0.00000      3.38753      9.52513         0.000000      0.000000      0.002249
      2.23836      0.00000      0.53488        -0.000000     -0.000000     -0.002249
      0.00000      3.38753      5.64089         0.000000     -0.000000     -0.000769
      2.23836      0.00000      4.41912        -0.000000      0.000000      0.000769
      0.00000      0.00000      1.86069         0.000000     -0.000000      0.000206
      2.23836      3.38753      8.19932        -0.000000      0.000000     -0.000206
      0.00000      0.00000      7.74553        -0.000000      0.000000     -0.000273
      2.23836      3.38753      2.31448         0.000000     -0.000000      0.000273
 -----------------------------------------------------------------------------------
    total drift:                                0.000000      0.000000      0.000000
```

The levels, in eV, are:

```
on the mesh  k = 0.0000 0.0000 0.0000  highest filled 1.0211  lowest empty 4.0468
at an edge   k = 0.0000 0.0000 0.0000  highest filled 1.0211  lowest empty 4.0468
```

The gap is 4.0468 − 1.0211 = 3.0257 eV.

The stress that the unstrained cell keeps does work on any strain, which would favour one sign. So the strain energy is the energy less V₀ σ₀:ε, where ε is the whole strain of the relaxed cell. Together, the points are:

| misfit (%) | energy (meV/atom) | strain energy (meV/atom) | from the elastic tensor (meV/atom) | mean tension in the plane (GPa) | strain along the normal (%) | space group | gap (eV) |
| --- | --- | --- | --- | --- | --- | --- | --- |
| -3.0 | 4.77 | 4.57 | 4.36 | -1.008 | 3.93 | Pmmn | 2.825 |
| -1.5 | 1.21 | 1.11 | 1.09 | -0.482 | 1.94 | Pmmn | 2.879 |
| 0.0 | 0.00 | 0.00 | 0.00 | 0.000 | 0.00 | Pmmn | 2.930 |
| 1.5 | 0.97 | 1.07 | 1.09 | 0.455 | -1.94 | Pmmn | 2.981 |
| 3.0 | 4.00 | 4.19 | 4.36 | 0.891 | -3.80 | Pmmn | 3.026 |

The elastic tensor gives this plane a biaxial modulus M of 31.1 GPa, an energy of M e² per volume, and a strain along the normal of -1.31 e. The strain energies depart from that as the response stops being linear.

A strain can split a band edge or change which band it is, so the gap's slope is given for each side, from the unstrained point and the nearest other. For each 1% by which the misfit rises it is +34 ± 1 meV when squeezed and +34 ± 2 meV when stretched. The error bar is the change when the further point is used instead.

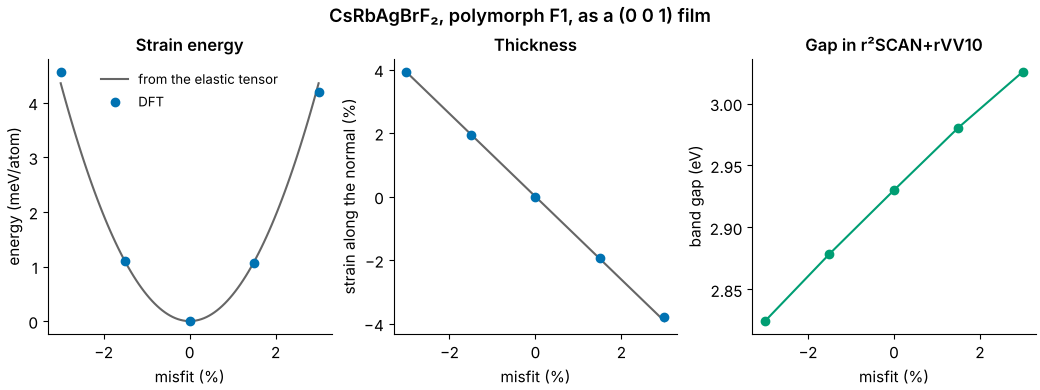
The strain energy of polymorph F1 when its (0 0 1) plane is stretched or squeezed equally in all directions (left), and its strain along the normal (middle) and its gap in DFT (right). The grey lines are what the elastic tensor predicts.

### How far to trust it

The error bars are those of the fits, and leave out the functional's error and the effect of temperature. These runs follow this polymorph alone, in its own cell and symmetry, so they would miss most transitions. These gaps are those of r²SCAN+rVV10, which are usually too small, so their changes mean more than their sizes.
